# Isotope shifts of the vibrations: Rb9Ca5Sn4H27, polymorph S10

The nominal charges in Rb9Ca5Sn4H27 are Rb +1, Ca +2, Sn +2 and H -1.

The modes are from r²SCAN+rVV10, in our DFT code.

Changing an isotope changes the masses and leaves the force constants alone, so the shifts show which atoms each line belongs to. The dynamical matrix was built again from the force constants that were calculated for the vibrations at Γ, with each of the elements below in turn given another mass, and modes were paired by the overlap of their eigenvectors. A star marks a pair whose squared overlap is under 0.7, where the new mass mixes neighbouring modes and the shift means little. The masses are physical constants.

| Element | Usual mass (amu) | Substituted mass (amu) |
| --- | --- | --- |
| H | 1.008 | 2.014 |
| Ca | 40.078 | 43.955 |
| Rb | 85.468 | 86.909 |
| Sn | 118.710 | 123.905 |

| cm⁻¹ | Symmetry | H's share (%), and shift with ²H (cm⁻¹) | Ca's share (%), and shift with ⁴⁴Ca (cm⁻¹) | Rb's share (%), and shift with ⁸⁷Rb (cm⁻¹) | Sn's share (%), and shift with ¹²⁴Sn (cm⁻¹) |
| --- | --- | --- | --- | --- | --- |
| 24.1 | A | 1, -0.14 | 4, -0.05 | 75, -0.15 | 21, -0.11 |
| 27.0 | A | 2, -0.32 | 25, -0.32 | 49, -0.11 | 24, -0.14 |
| 27.9 | A | 2, -0.24 | 6, -0.08 | 64, -0.15 | 28, -0.18 |
| 29.0 | A | 2, -0.28 | 14, -0.19 | 37, -0.09 | 47, -0.29 |
| 30.2 | A | 2, -0.23 | 4, -0.06 | 47, -0.12 | 47, -0.31 |
| 33.8 | A | 1, -0.20 | 2, -0.03 | 67, -0.19 | 30, -0.22 |
| 35.7 | A | 2, -0.32 | 2, -0.03 | 57, -0.17 | 39, -0.30 |
| 41.5 | A | 3, -0.66 | 1, -0.03 | 70, -0.25 | 26, -0.24 |
| 44.4 | A | 2, -0.44 | 3, -0.07 | 72, -0.27 | 22, -0.23 |
| 45.2 | A | 2, -0.43 | 5, -0.11 | 51, -0.19 | 42, -0.38 |
| 47.3 | A | 1, -0.36 | 1, -0.03 | 49, -0.20 | 49, -0.51 |
| 48.3 | A | 1, -0.36 | 4, -0.10 | 50, -0.20 | 45, -0.46 |
| 52.0 | A | 1, -0.35 | 2, -0.04 | 84, -0.36 | 13, -0.14 |
| 52.7 | A | 1, -0.42 | 4, -0.09 | 72, -0.32 | 23, -0.25 |
| 54.9 | A | 2, -0.79 | 4, -0.11 | 76, -0.35 | 18, -0.21 |
| 57.1 | A | 2, -0.91 | 2, -0.06 | 70, -0.33 | 25, -0.31 |
| 57.7 | A | 2, -0.53 | 6, -0.16 | 63, -0.30 | 29, -0.35 |
| 60.8 | A | 1, -0.47 | 8, -0.27 | 76, -0.39 | 16, -0.22 |
| 61.0 | A | 1, -0.35 | 5, -0.09 | 71, -0.35 | 23, -0.28 |
| 63.2 | A | 1, -0.46 | 3, -0.10 | 73, -0.39 | 23, -0.31 |
| 68.1 | A | 2, -1.78* | 2, -0.08 | 71, -0.40 | 26, -0.38 |
| 69.6 | A | 2, -0.58 | 5, -0.17 | 73, -0.43 | 20, -0.30 |
| 70.2 | A | 1, -0.23* | 3, -0.12 | 83, -0.49 | 12, -0.18 |
| 71.5 | A | 1, -0.24 | 3, -0.12 | 78, -0.47 | 17, -0.27 |
| 72.7 | A | 2, -0.05* | 1, -0.04 | 68, -0.41 | 29, -0.43 |
| 73.1 | A | 2, 0.83* | 3, -0.11 | 79, -0.48 | 16, -0.23 |
| 76.2 | A | 2, 0.58* | 7, -0.27 | 75, -0.47 | 16, -0.25 |
| 77.4 | A | 1, 0.12* | 2, -0.07 | 67, -0.43 | 30, -0.49 |
| 80.3 | A | 2, -0.27 | 16, -0.66 | 77, -0.52 | 5, -0.08 |
| 81.6 | A | 3, -0.07 | 18, -0.56 | 68, -0.46 | 11, -0.19 |
| 83.5 | A | 3, 0.08 | 2, -0.09 | 82, -0.57 | 13, -0.24 |
| 86.0 | A | 4, 0.17 | 24, -0.98 | 66, -0.48 | 7, -0.17 |
| 86.8 | A | 1, -0.54 | 7, -0.29 | 58, -0.41 | 34, -0.60 |
| 88.1 | A | 1, -0.23 | 9, -0.29 | 84, -0.61 | 7, -0.12 |
| 89.4 | A | 1, -0.30 | 8, -0.23 | 65, -0.47 | 26, -0.43 |
| 93.6 | A | 1, -0.28 | 1, -0.04 | 74, -0.57 | 24, -0.44 |
| 97.4 | A | 80, -28.13* | 2, -0.07 | 14, -0.11 | 4, -0.08 |
| 112.5 | A | 6, -3.66 | 83, -4.25 | 10, -0.09 | 0, 0.00 |
| 116.7 | A | 5, -2.50 | 58, -3.01 | 37, -0.35 | 0, -0.01 |
| 135.1 | A | 3, -2.04 | 94, -5.71 | 4, -0.04 | 0, 0.00 |
| 138.9 | A | 1, -2.08 | 4, 0.04 | 1, -0.01 | 94, -2.83 |
| 140.5 | A | 3, -0.57* | 90, -5.99 | 4, -0.05 | 4, -0.04 |
| 146.4 | A | 5, -1.57* | 91, -5.99 | 4, -0.05 | 0, 0.00 |
| 149.2 | A | 8, 2.70 | 2, 0.40* | 1, -0.01 | 89, -2.87 |
| 154.9 | A | 5, -2.58 | 91, -6.86* | 3, -0.04 | 2, -0.04 |
| 161.6 | A | 4, -2.18 | 92, -6.73 | 3, -0.04 | 0, -0.01 |
| 176.1 | A | 88, -51.96 | 2, -0.03 | 3, -0.04 | 7, -0.24 |
| 177.3 | A | 4, -2.35 | 93, -7.58 | 3, -0.04 | 0, 0.00 |
| 195.8 | A | 93, -59.45* | 5, -0.28 | 1, -0.01 | 1, -0.04 |
| 201.1 | A | 6, -5.04 | 93, -8.77 | 1, -0.02 | 0, 0.00 |
| 204.8 | A | 92, -55.48* | 4, -0.03 | 2, -0.03 | 2, -0.10 |
| 207.2 | A | 6, -2.52 | 93, -9.01 | 1, -0.01 | 0, 0.00 |
| 215.1 | A | 3, -3.40* | 96, -9.25 | 0, -0.01 | 0, 0.00 |
| 221.0 | A | 98, -63.81 | 1, -0.21 | 1, -0.01 | 0, -0.01 |
| 228.3 | A | 95, -63.51 | 1, 0.03 | 2, -0.05 | 1, -0.05 |
| 231.6 | A | 10, -16.57* | 90, -9.43 | 0, -0.01 | 0, 0.00 |
| 254.2 | A | 4, -9.19 | 95, -11.00 | 0, -0.01 | 0, 0.00 |
| 291.2 | A | 99, -83.99 | 0, 0.00 | 1, -0.02 | 0, -0.01 |
| 299.7 | A | 99, -86.33 | 0, -0.01 | 0, -0.01 | 1, -0.04 |
| 314.8 | A | 99, -91.28 | 0, -0.02 | 0, -0.01 | 0, -0.02 |
| 326.2 | A | 88, -70.80* | 11, -1.58 | 0, -0.01 | 0, 0.00 |
| 369.6 | A | 100, -107.59 | 0, -0.01 | 0, -0.01 | 0, -0.01 |
| 401.0 | A | 95, -107.79* | 5, -0.79 | 0, -0.01 | 0, 0.00 |
| 412.1 | A | 100, -120.49* | 0, -0.01 | 0, -0.01 | 0, -0.01 |
| 415.3 | A | 100, -120.82 | 0, -0.02 | 0, 0.00 | 0, -0.02 |
| 421.6 | A | 98, -121.54 | 1, -0.29 | 0, -0.01 | 0, -0.01 |
| 425.7 | A | 98, -119.25* | 1, -0.24 | 0, -0.01 | 0, -0.01 |
| 450.2 | A | 100, -131.14 | 0, -0.06 | 0, 0.00 | 0, 0.00 |
| 457.8 | A | 99, -131.77 | 1, -0.21 | 0, 0.00 | 0, 0.00 |
| 464.0 | A | 99, -134.52 | 1, -0.13 | 0, -0.01 | 0, -0.01 |
| 469.4 | A | 98, -134.65 | 1, -0.29 | 0, -0.01 | 0, 0.00 |
| 488.4 | A | 99, -141.28 | 1, -0.15 | 0, -0.01 | 0, -0.02 |
| 490.7 | A | 99, -141.13 | 1, -0.12 | 0, 0.00 | 0, -0.02 |
| 505.8 | A | 99, -147.05 | 0, -0.01 | 0, 0.00 | 0, -0.04 |
| 511.9 | A | 99, -147.10 | 1, -0.30 | 0, 0.00 | 0, 0.00 |
| 528.5 | A | 99, -152.26 | 1, -0.29 | 0, 0.00 | 0, 0.00 |
| 535.2 | A | 99, -155.13 | 0, -0.08 | 0, 0.00 | 0, -0.03 |
| 549.8 | A | 99, -158.66 | 1, -0.24 | 0, 0.00 | 0, 0.00 |
| 562.8 | A | 99, -162.13 | 0, -0.04 | 0, -0.01 | 1, -0.12 |
| 564.4 | A | 97, -160.26 | 2, -0.60 | 0, 0.00 | 0, 0.00 |
| 569.3 | A | 99, -164.10 | 0, -0.03 | 0, -0.01 | 1, -0.09 |
| 573.6 | A | 98, -163.89 | 2, -0.44 | 0, 0.00 | 0, 0.00 |
| 582.0 | A | 99, -168.09 | 0, -0.03 | 0, 0.00 | 1, -0.11 |
| 586.2 | A | 98, -167.09 | 2, -0.43 | 0, 0.00 | 0, -0.01 |
| 598.8 | A | 99, -173.41 | 0, -0.03 | 0, -0.01 | 1, -0.07 |
| 614.1 | A | 99, -177.95 | 0, -0.07 | 0, -0.01 | 0, -0.05 |
| 616.6 | A | 100, -179.77 | 0, -0.04 | 0, 0.00 | 0, -0.01 |
| 630.0 | A | 99, -181.37 | 1, -0.31 | 0, 0.00 | 0, -0.01 |
| 636.0 | A | 98, -181.62 | 2, -0.51 | 0, 0.00 | 0, 0.00 |
| 685.6 | A | 98, -196.03 | 2, -0.56 | 0, 0.00 | 0, 0.00 |
| 696.9 | A | 98, -198.76 | 2, -0.60 | 0, 0.00 | 0, -0.01 |
| 713.3 | A | 99, -205.52 | 1, -0.28 | 0, -0.01 | 0, -0.01 |
| 741.4 | A | 99, -215.11 | 1, -0.21 | 0, 0.00 | 0, -0.01 |
| 745.7 | A | 99, -216.13 | 1, -0.17 | 0, 0.00 | 0, -0.03 |
| 755.2 | A | 99, -218.48 | 1, -0.21 | 0, 0.00 | 0, -0.07 |
| 757.2 | A | 99, -218.35 | 0, -0.15 | 0, 0.00 | 1, -0.10 |
| 762.5 | A | 99, -220.94 | 0, -0.14 | 0, 0.00 | 0, -0.04 |
| 771.7 | A | 99, -223.86 | 0, -0.05 | 0, 0.00 | 1, -0.09 |
| 775.0 | A | 99, -225.15 | 1, -0.19 | 0, 0.00 | 0, 0.00 |
| 788.1 | A | 99, -228.56 | 0, -0.07 | 0, 0.00 | 0, -0.08 |
| 792.5 | A | 100, -230.67 | 0, -0.13 | 0, 0.00 | 0, 0.00 |
| 793.4 | A | 99, -230.15 | 1, -0.18 | 0, 0.00 | 0, -0.02 |
| 806.3 | A | 99, -233.89 | 1, -0.25 | 0, 0.00 | 0, -0.01 |
| 818.9 | A | 98, -234.58 | 2, -0.58 | 0, 0.00 | 0, 0.00 |
| 831.0 | A | 100, -241.98 | 0, -0.13 | 0, 0.00 | 0, 0.00 |
| 839.0 | A | 99, -241.19 | 1, -0.50 | 0, 0.00 | 0, 0.00 |
| 863.8 | A | 98, -246.90 | 2, -0.76 | 0, 0.00 | 0, 0.00 |
| 880.1 | A | 99, -255.18 | 1, -0.28 | 0, 0.00 | 0, 0.00 |
| 886.4 | A | 100, -257.36 | 0, -0.19 | 0, 0.00 | 0, 0.00 |
| 908.3 | A | 99, -261.48 | 1, -0.49 | 0, 0.00 | 0, 0.00 |
| 922.1 | A | 99, -267.15 | 1, -0.31 | 0, 0.00 | 0, 0.00 |
| 948.5 | A | 99, -274.00 | 1, -0.43 | 0, 0.00 | 0, 0.00 |
| 954.8 | A | 99, -276.52 | 1, -0.28 | 0, 0.00 | 0, 0.00 |
| 975.8 | A | 99, -281.13 | 1, -0.51 | 0, 0.00 | 0, 0.00 |
| 1012.7 | A | 99, -292.00 | 1, -0.49 | 0, 0.00 | 0, 0.00 |
| 1036.0 | A | 99, -300.18 | 1, -0.34 | 0, 0.00 | 0, 0.00 |
| 1069.4 | A | 99, -309.66 | 1, -0.38 | 0, 0.00 | 0, 0.00 |
| 1119.0 | A | 99, -325.02 | 1, -0.33 | 0, 0.00 | 0, 0.00 |
| 1121.9 | A | 99, -324.96 | 1, -0.34 | 0, 0.00 | 0, 0.00 |
| 1189.2 | A | 99, -345.31 | 1, -0.31 | 0, 0.00 | 0, 0.00 |
| 1207.1 | A | 100, -350.97 | 0, -0.26 | 0, 0.00 | 0, 0.00 |
| 1251.3 | A | 99, -362.80 | 1, -0.39 | 0, 0.00 | 0, 0.00 |
| 1488.7 | A | 99, -431.85 | 0, -0.01 | 0, 0.00 | 1, -0.21 |
| 1499.0 | A | 99, -434.27 | 0, 0.00 | 0, 0.00 | 1, -0.25 |
| 1520.8 | A | 99, -441.19 | 0, 0.00 | 0, 0.00 | 1, -0.22 |
| 1550.2 | A | 99, -449.33 | 0, 0.00 | 0, 0.00 | 1, -0.25 |
| 1557.6 | A | 99, -451.94 | 0, 0.00 | 0, 0.00 | 1, -0.22 |
| 1580.6 | A | 99, -458.22 | 0, 0.00 | 0, 0.00 | 1, -0.25 |
| 1588.9 | A | 99, -460.41 | 0, 0.00 | 0, 0.00 | 1, -0.26 |
| 1617.9 | A | 99, -469.25 | 0, 0.00 | 0, 0.00 | 1, -0.24 |
| 4214.4 | A | 100, -1232.96 | 0, 0.00 | 0, 0.00 | 0, 0.00 |
| 4233.1 | A | 100, -1238.44 | 0, 0.00 | 0, 0.00 | 0, 0.00 |

For a small change of mass, or a mode that the element dominates, and unless the mode mixes with a near one of its own symmetry, a shift is close to ω[√(1 − s(1 − m/m′)) − 1], where m and m′ are the two masses and s is the element's share of the kinetic energy. That is exact for a diatomic molecule, and for any mode to first order in the change of mass. For the mode at 4233 cm⁻¹ (A) with ²H that is 4233.1 × [√(1 − 1.000 × 0.4995) − 1] = -1238.44 cm⁻¹, against -1238.44 from the whole matrix. The shifts are harmonic, and leave out the change of volume and the disorder of a mixture of isotopes.

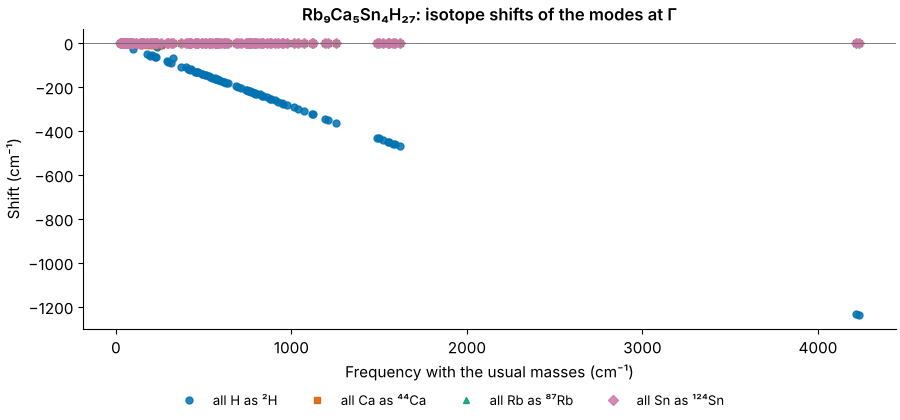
How far each real mode at Γ of polymorph S10 of Rb9Ca5Sn4H27 moves when all atoms of one element are given another isotope's mass.
